# Growing a film: the amorphous limit and substrates: KRbV3AgO9, polymorph F1

The nominal charges in KRbV3AgO9 are K +1, Rb +1, V +5, Ag +1 and O -2.

Five copies of S1, of 120 atoms each, were melted in the learned potential at 2500 K, which is superheated and no melting point, and held there for 8 ps. Each liquid was relaxed as it stood, and also cooled from 1875 to 500 K at 43 K/ps and then relaxed.

To melt it, the crystal was expanded and heated in steps. The slowest element's mean square displacement in each step, as the median of the five, and then in each held liquid over its second half:
```
1200 K  0.64 Å²
1600 K  1.16 Å²
2000 K  3.26 Å²
2500 K  5.52 Å²
in the liquids: 9.6 8.4 11.2 6.4 9.3 Å²
```

Energies in meV/atom at 0 K. Strongest Bragg peak (S1 has 0.64; above 0.5 not counted as a glass). Share of the nominal anions bonded to another one.
```
melt  quench   E - E(S1)  V/V(S1)  Bragg peak  paired anions
   1  at once      +67.5     1.10        0.13           0.00
   2  at once      +81.0     1.17        0.17           0.00
   3  at once      +80.7     1.13        0.16           0.00
   4  at once     +105.6     1.15        0.14           0.00
   5  at once      +62.5     1.09        0.11           0.00
   1  cooled       +62.5     1.09        0.13           0.00
   2  cooled       +57.7     1.12        0.10           0.00
   3  cooled       +51.9     1.09        0.14           0.00
   4  cooled       +63.5     1.08        0.13           0.00
   5  cooled       +52.9     1.09        0.14           0.00
at once: 5 glasses, lowest +62.5, mean +79.5, standard deviation 16.7
cooled: 5 glasses, lowest +51.9, mean +57.7, standard deviation 5.3
```

The samples are small and were cooled in picoseconds, so a real amorphous film would lie lower, and the limit is an upper bound. The standard deviation is between melts, and leaves out the error of the potential. Only lattices were compared, with nothing calculated of the interface or of reactions at it. Matches in large cells often arise by chance.

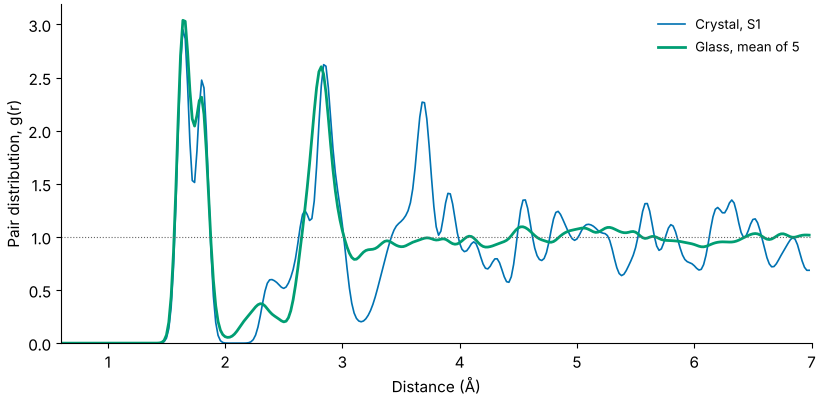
The pair distribution of all atoms in S1 and in the cooled glasses, broadened by 0.05 Å.

Each close polymorph's matches follow. Planes are indexed in the conventional cell on the first line, and a positive strain stretches the film.

```
F1: C2/c, a b c 17.125 10.344 11.157, angles 90.0 108.3 90.0, from DFT, at this ordering's positions with shared sites taken as one
substrate  face        film plane  cells, film:substrate  area (Å²)  film's strains (%)
CaF2       (1 1 1)     (0 0 1)                       1:7       88.8  +2.42 -2.10
Cu         (1 1 1)     (0 0 1)                      1:16       87.8  +1.86 -2.64
Si         (1 1 1)     (0 0 1)                       1:7       89.5  +2.83 -1.71
Au         (1 1 1)     (0 0 1)                      1:12       87.5  +1.65 -2.84
GaP        (1 1 1)     (0 0 1)                       1:7       89.7  +2.92 -1.63
Pt         (1 1 1)     (1 1 0)                      1:16      106.9  +0.26 -0.77
substrates that match: 6 of 29
```

```
F3: P1, a b c 8.736 9.802 11.891, angles 79.9 73.3 76.1, from DFT, at this ordering's positions with shared sites taken as one
substrate  face        film plane  cells, film:substrate  area (Å²)  film's strains (%)
MgO        (1 1 0)     (0 1 0)                       1:8       99.2  +2.63 -2.90
substrates that match: 1 of 29
```

```
F2: P1, a b c 8.426 10.571 11.787, angles 102.9 96.9 110.8, from DFT, at this ordering's positions with shared sites taken as one
substrate  face        film plane  cells, film:substrate  area (Å²)  film's strains (%)
AlN        (0 0 0 1)   (0 0 1)                      1:10       83.3  +2.85 -2.71
Pt         (1 1 1)     (0 1 0)                      1:15      100.2  +2.80 -1.10
substrates that match: 2 of 29
```

```
S315: P1, a b c 6.918 9.513 14.418, angles 90.7 90.6 97.8, from DFT
substrates that match: 0 of 29
```

```
S290: P-1, a b c 6.914 9.472 14.459, angles 92.3 91.9 97.9, from DFT
substrates that match: 0 of 29
```

Those substrates' conventional cells, in Å, as relaxed in r²SCAN+rVV10:
```
CaF2     Fm-3m     5.413 5.413 5.413
Cu       Fm-3m     3.561 3.561 3.561
Si       Fd-3m     5.434 5.434 5.434
Au       Fm-3m     4.103 4.103 4.103
GaP      F-43m     5.439 5.439 5.439
Pt       Fm-3m     3.929 3.929 3.929
MgO      Fm-3m     4.187 4.187 4.187
AlN      P6_3mc    3.101 3.101 4.969
```
